# The search for the structures of K2Ti3Al4SN8

The nominal charges in K2Ti3Al4SN8 are K +1, Ti +4, Al +3, S -2 and N -3. A search relaxed 30676 starts, in cells of up to 54 atoms, and found 4629 distinct states, numbered from the lowest. These energies come from a learned interatomic potential, not from DFT, and are for static structures at zero pressure. They are in meV per atom above the lowest state. A structure is given by its space group, its conventional cell in Å and degrees, and one atom of each site, with its Wyckoff position and fractional coordinates. Wave vectors and meshes refer to the primitive cell that was calculated, which isn't always the one printed. An atom's neighbours are those within 1.2 times the distance of its nearest, with each distance scaled by the two atoms' covalent radii, and any within the sum of those radii.

## The course of the search

Of the states, 16 lie within 5 meV/atom of the lowest, 32 within 10, 55 within 25, 470 within 50 and 1326 within 100. After the first search, 3 more lineages each began from starts of their own, and then all were merged. Before the merger the first search ended at +24.0 meV/atom, and the others at +27.8, +112.9 and +24.3. No start reached the lowest state directly: it came from changing or reordering another, so a lower state may well exist. Within 50 meV/atom of it, starts reached 461 states, 202 of them only once and 42 twice. By the Chao1 estimate about 472 more in that range were missed.

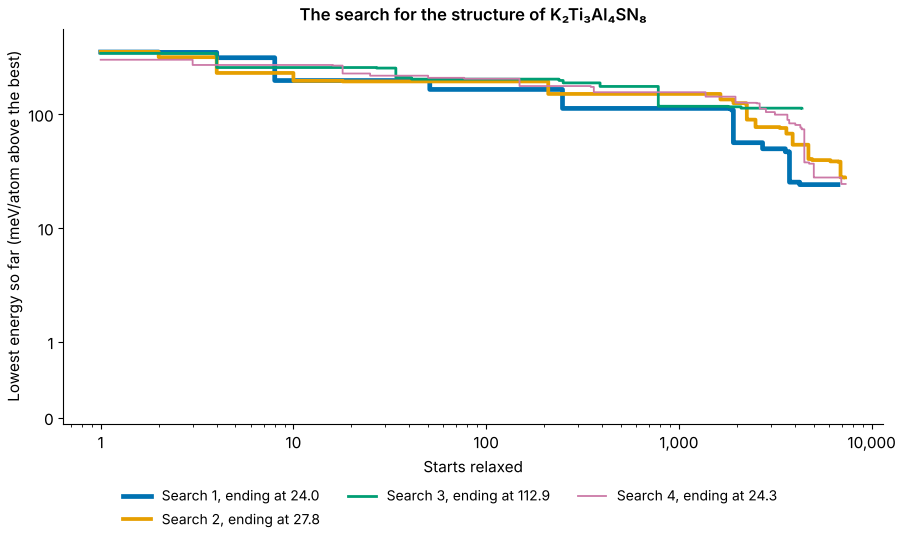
The lowest energy against the number of starts in 4 independent searches, which ended at 24.0, 27.8, 112.9 and 24.3 meV/atom above the lowest state. They were then merged, and 4,950 more starts, not shown, lowered it by 24.0 meV/atom. The energy axis is linear up to 1 meV/atom and logarithmic above.

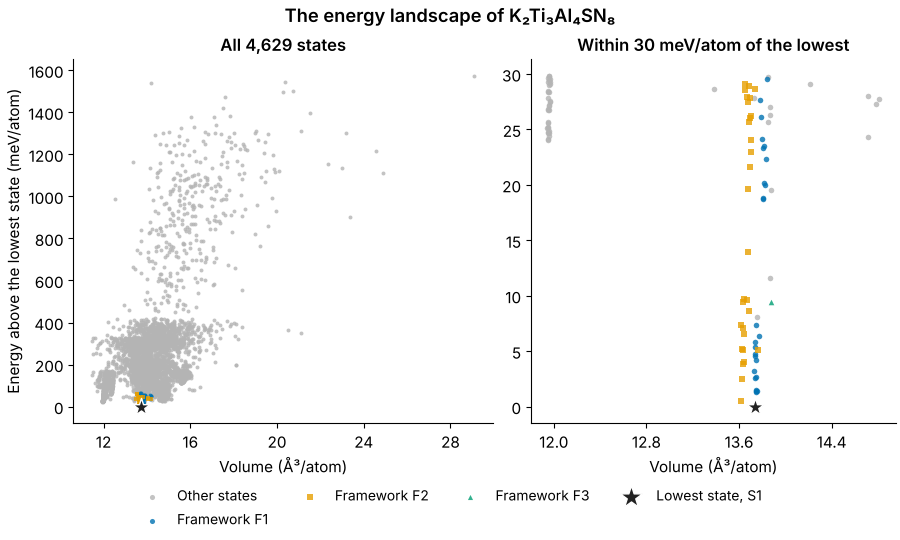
The energy and volume of the 4,629 states that the search relaxed fully, of which 103 lie within 30 meV/atom of the lowest. The lowest, S1, has space group P1 and 13.74 Å³/atom. Only the lower starts were followed to the end, so high states are under-counted. A framework's colour marks any state that loosely matches its geometry, in a cell of any size.

## The low-lying structures

S1, with 36 atoms in the cell that was calculated:
P1; a 3.143, b 5.265, c 29.945, α 91.2, β 93.0, γ 90.0
K 0.658 0.713 0.878
K 0.027 0.669 0.611
K 0.709 0.222 0.980
K 0.075 0.188 0.710
Ti 0.759 0.898 0.078
Ti 0.807 0.548 0.167
Ti 0.260 0.402 0.080
Ti 0.307 0.048 0.166
Ti 0.979 0.278 0.516
Ti 0.127 0.206 0.815
Al 0.852 0.911 0.262
Al 0.394 0.756 0.345
Al 0.936 0.929 0.429
Al 0.477 0.783 0.512
Al 0.606 0.692 0.772
Al 0.352 0.412 0.262
Al 0.894 0.256 0.345
Al 0.436 0.433 0.429
S 0.568 0.686 0.695
S 0.165 0.215 0.892
N 0.746 0.555 0.051
N 0.283 0.728 0.125
N 0.821 0.899 0.199
N 0.363 0.751 0.283
N 0.904 0.921 0.366
N 0.446 0.770 0.449
N 0.987 0.940 0.532
N 0.616 0.033 0.793
N 0.245 0.059 0.051
N 0.783 0.226 0.126
N 0.321 0.400 0.199
N 0.863 0.251 0.283
N 0.404 0.421 0.366
N 0.946 0.272 0.450
N 0.489 0.453 0.536
N 0.116 0.537 0.793
K has 5 or 7 S/N at 2.74–3.13 Å; Ti has 4 or 6 S/N at 1.84–2.30 Å; Al has 4 S/N at 1.86–2.30 Å.
Volume 13.74 Å³/atom. Energy 0.0 meV/atom.
By those neighbours, the K polyhedra share corners, edges and faces with one another and form sheets; the Ti polyhedra share corners and edges with one another and form chains and sheets; the Al polyhedra share corners with one another and form chains and sheets. All the bonds between cations and anions together form a three-dimensional network.

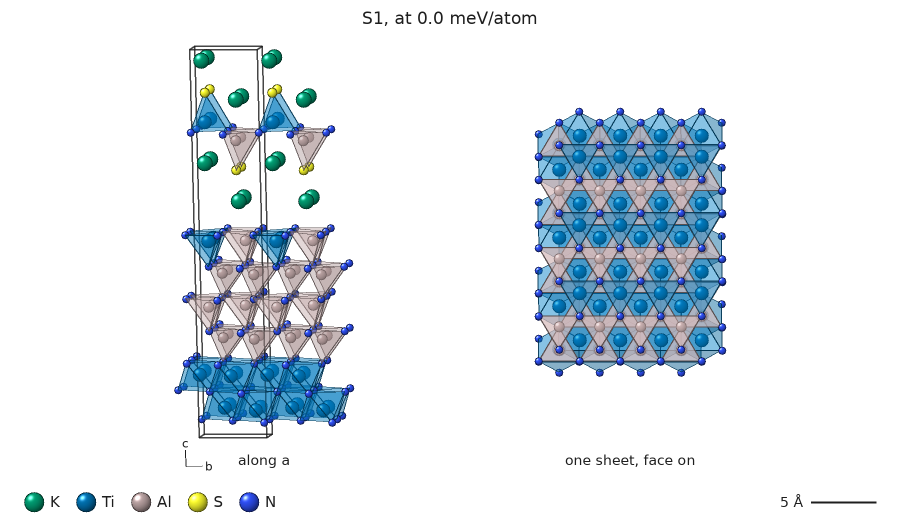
S1, at 0.0 meV/atom, seen along a (left) and as one sheet, face on (right), with its conventional cell outlined. Polyhedra are drawn round Ti and Al, and the bonds of K are left out.

S2, with 36 atoms in the cell that was calculated:
P1; a 3.142, b 5.264, c 29.940, α 91.3, β 93.0, γ 90.0
K 0.662 0.708 0.881
K 0.025 0.675 0.611
K 0.712 0.217 0.980
K 0.075 0.192 0.712
Ti 0.762 0.896 0.078
Ti 0.807 0.547 0.167
Ti 0.607 0.701 0.774
Ti 0.262 0.400 0.079
Ti 0.305 0.047 0.166
Ti 0.979 0.282 0.516
Al 0.853 0.912 0.262
Al 0.394 0.758 0.345
Al 0.936 0.933 0.429
Al 0.477 0.787 0.512
Al 0.353 0.412 0.262
Al 0.894 0.258 0.345
Al 0.436 0.436 0.429
Al 0.129 0.197 0.817
S 0.568 0.689 0.696
S 0.168 0.209 0.892
N 0.748 0.553 0.051
N 0.285 0.726 0.125
N 0.822 0.899 0.199
N 0.363 0.752 0.283
N 0.905 0.924 0.366
N 0.446 0.774 0.449
N 0.987 0.945 0.532
N 0.618 0.039 0.795
N 0.248 0.057 0.050
N 0.786 0.225 0.125
N 0.322 0.400 0.199
N 0.863 0.252 0.282
N 0.405 0.423 0.366
N 0.946 0.275 0.450
N 0.489 0.458 0.536
N 0.118 0.533 0.795
K has 5 or 7 S/N at 2.74–3.15 Å; Ti has 4 or 6 S/N at 1.84–2.33 Å; Al has 4 S/N at 1.86–2.26 Å.
Volume 13.73 Å³/atom. Energy 0.0 meV/atom.
By those neighbours, the K polyhedra share corners, edges and faces with one another and form sheets; the Ti polyhedra share corners and edges with one another and form chains and sheets; the Al polyhedra share corners with one another and form chains and sheets. All the bonds between cations and anions together form a three-dimensional network.

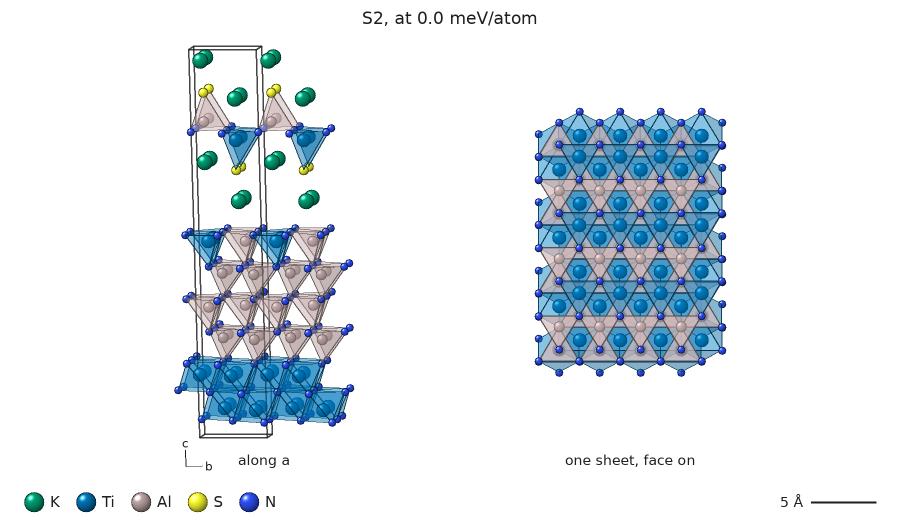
S2, at 0.0 meV/atom, seen along a (left) and as one sheet, face on (right), with its conventional cell outlined. Polyhedra are drawn round Ti and Al, and the bonds of K are left out.

S3, with 36 atoms in the cell that was calculated:
P1; a 3.123, b 5.282, c 29.719, α 88.3, β 90.0, γ 90.0
K 0.453 0.304 0.882
K 0.454 0.313 0.611
K 0.452 0.791 0.976
K 0.455 0.790 0.712
Ti 0.452 0.112 0.074
Ti 0.455 0.451 0.163
Ti 0.952 0.607 0.076
Ti 0.955 0.951 0.163
Ti 0.452 0.710 0.515
Ti 0.454 0.788 0.819
Al 0.453 0.087 0.259
Al 0.953 0.239 0.343
Al 0.452 0.061 0.428
Al 0.952 0.204 0.511
Al 0.954 0.280 0.774
Al 0.953 0.587 0.259
Al 0.452 0.739 0.343
Al 0.952 0.558 0.427
S 0.955 0.292 0.696
S 0.953 0.812 0.886
N 0.452 0.454 0.047
N 0.952 0.277 0.122
N 0.453 0.101 0.196
N 0.953 0.248 0.280
N 0.453 0.072 0.364
N 0.952 0.221 0.448
N 0.452 0.045 0.531
N 0.454 0.112 0.793
N 0.952 0.950 0.046
N 0.452 0.778 0.122
N 0.953 0.600 0.196
N 0.453 0.748 0.280
N 0.953 0.572 0.364
N 0.452 0.719 0.448
N 0.953 0.532 0.535
N 0.954 0.613 0.794
K has 5 or 7 S/N at 2.71–3.11 Å; Ti has 4 to 6 S/N at 1.84–2.54 Å; Al has 4 S/N at 1.86–2.31 Å.
Volume 13.62 Å³/atom. Energy +0.5 meV/atom.
By those neighbours, the K polyhedra share corners, edges and faces with one another and form sheets; the Ti polyhedra share corners and edges with one another and form chains and sheets; the Al polyhedra share corners with one another and form chains and sheets. All the bonds between cations and anions together form a three-dimensional network.

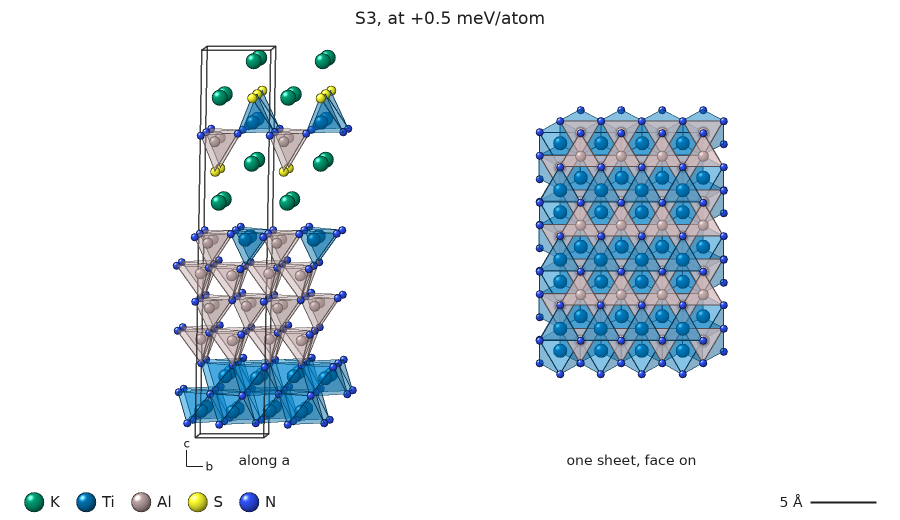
S3, at +0.5 meV/atom, seen along a (left) and as one sheet, face on (right), with its conventional cell outlined. Polyhedra are drawn round Ti and Al, and the bonds of K are left out.

S4, with 36 atoms in the cell that was calculated:
P1; a 3.142, b 5.263, c 29.928, α 89.8, β 90.0, γ 90.0
K 0.936 0.249 0.122
K 0.436 0.254 0.389
K 0.935 0.753 0.021
K 0.437 0.752 0.290
Ti 0.934 0.091 0.922
Ti 0.935 0.453 0.834
Ti 0.434 0.587 0.921
Ti 0.435 0.954 0.834
Ti 0.938 0.771 0.484
Ti 0.436 0.748 0.185
Al 0.936 0.103 0.739
Al 0.437 0.269 0.655
Al 0.938 0.107 0.572
Al 0.438 0.267 0.489
Al 0.936 0.256 0.228
Al 0.436 0.603 0.739
Al 0.937 0.770 0.655
Al 0.438 0.605 0.572
S 0.936 0.252 0.305
S 0.436 0.750 0.108
N 0.934 0.430 0.949
N 0.435 0.268 0.875
N 0.935 0.107 0.801
N 0.436 0.266 0.718
N 0.937 0.107 0.635
N 0.438 0.269 0.552
N 0.938 0.113 0.468
N 0.936 0.917 0.207
N 0.434 0.926 0.950
N 0.935 0.769 0.875
N 0.435 0.606 0.801
N 0.936 0.766 0.718
N 0.437 0.608 0.634
N 0.938 0.769 0.551
N 0.438 0.599 0.466
N 0.436 0.413 0.207
K has 5 or 7 S/N at 2.74–3.13 Å; Ti has 4 or 6 S/N at 1.86–2.30 Å; Al has 4 S/N at 1.87–2.30 Å.
Volume 13.75 Å³/atom. Energy +1.3 meV/atom.
By those neighbours, the K polyhedra share corners, edges and faces with one another and form sheets; the Ti polyhedra share corners and edges with one another and form chains and sheets; the Al polyhedra share corners with one another and form chains and sheets. All the bonds between cations and anions together form a three-dimensional network.

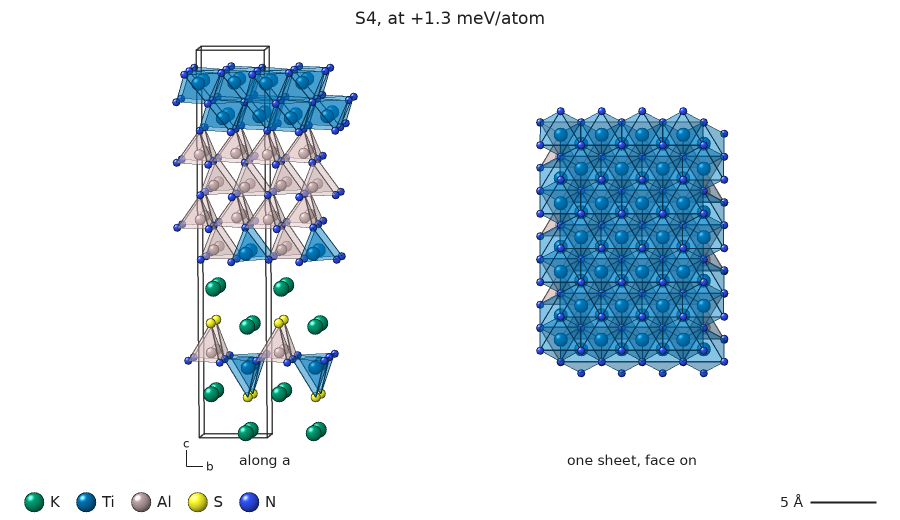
S4, at +1.3 meV/atom, seen along a (left) and as one sheet, face on (right), with its conventional cell outlined. Polyhedra are drawn round Ti and Al, and the bonds of K are left out.

S5, with 36 atoms in the cell that was calculated:
Cm; a 60.089, b 3.142, c 5.262, α 90.0, β 95.0, γ 90.0
K 2a 0.222 0.500 0.390
K 2a 0.087 0.000 0.249
K 2a 0.272 0.500 0.944
K 2a 0.138 0.000 0.799
Ti 2a 0.321 0.000 0.825
Ti 2a 0.365 0.000 0.233
Ti 2a 0.169 0.500 0.329
Ti 2a 0.321 0.500 0.328
Ti 2a 0.365 0.500 0.733
Ti 2a 0.040 0.500 0.718
Al 2a 0.413 0.000 0.928
Al 2a 0.454 0.500 0.135
Al 2a 0.496 0.000 0.012
Al 2a 0.037 0.000 0.211
Al 2a 0.412 0.500 0.428
Al 2a 0.454 0.000 0.635
Al 2a 0.496 0.500 0.510
Al 2a 0.190 0.000 0.860
S 2a 0.130 0.500 0.291
S 2a 0.228 0.000 0.895
N 2a 0.307 0.500 0.655
N 2a 0.344 0.500 0.029
N 2a 0.381 0.000 0.901
N 2a 0.423 0.500 0.101
N 2a 0.465 0.000 0.982
N 2a 0.006 0.000 0.184
N 2a 0.048 0.500 0.067
N 2a 0.179 0.500 0.005
N 2a 0.307 0.000 0.150
N 2a 0.344 0.000 0.528
N 2a 0.381 0.500 0.402
N 2a 0.423 0.000 0.600
N 2a 0.465 0.500 0.483
N 2a 0.007 0.500 0.684
N 2a 0.049 0.000 0.555
N 2a 0.179 0.000 0.510
K has 5 or 7 S/N at 2.74–3.15 Å; Ti has 4 or 6 S/N at 1.86–2.33 Å; Al has 4 S/N at 1.87–2.26 Å.
Volume 13.75 Å³/atom. Energy +1.4 meV/atom.
By those neighbours, the K polyhedra share corners, edges and faces with one another and form sheets; the Ti polyhedra share corners and edges with one another and form chains and sheets; the Al polyhedra share corners with one another and form chains and sheets. All the bonds between cations and anions together form a three-dimensional network.

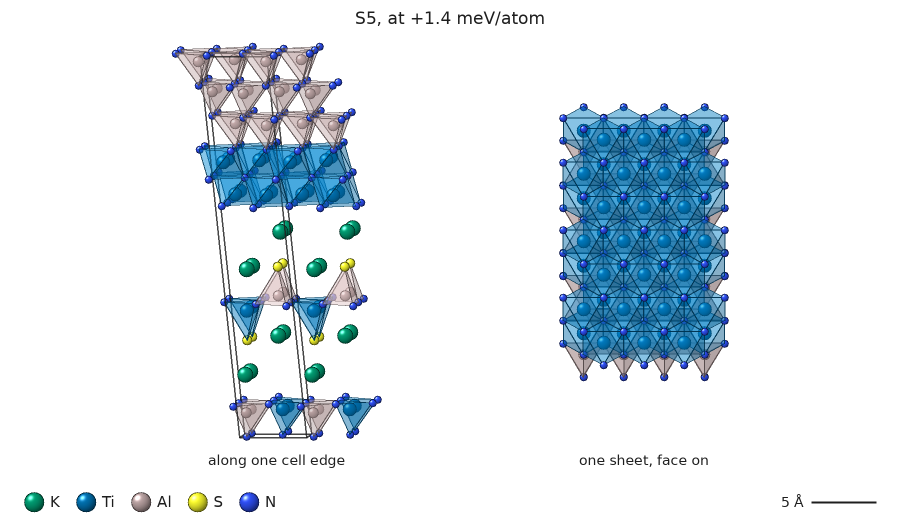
S5, at +1.4 meV/atom, seen along one cell edge (left) and as one sheet, face on (right), with its smallest cell outlined. Polyhedra are drawn round Ti and Al where four to nine neighbours enclose it, and the bonds of K are left out.

S6, with 36 atoms in the cell that was calculated:
P1; a 3.143, b 5.262, c 29.985, α 92.0, β 93.0, γ 90.0
K 0.325 0.903 0.122
K 0.958 0.967 0.389
K 0.273 0.383 0.021
K 0.910 0.444 0.290
Ti 0.224 0.697 0.922
Ti 0.176 0.039 0.834
Ti 0.723 0.193 0.921
Ti 0.675 0.539 0.834
Ti 0.505 0.777 0.486
Ti 0.856 0.417 0.185
Al 0.631 0.167 0.739
Al 0.089 0.315 0.655
Al 0.548 0.137 0.572
Al 0.005 0.276 0.487
Al 0.378 0.934 0.228
Al 0.131 0.667 0.739
Al 0.589 0.816 0.655
Al 0.048 0.631 0.572
S 0.417 0.947 0.305
S 0.818 0.401 0.108
N 0.237 0.042 0.949
N 0.700 0.863 0.875
N 0.662 0.184 0.801
N 0.121 0.326 0.718
N 0.579 0.149 0.634
N 0.037 0.292 0.551
N 0.496 0.111 0.468
N 0.367 0.591 0.207
N 0.738 0.538 0.950
N 0.200 0.364 0.875
N 0.162 0.685 0.801
N 0.621 0.826 0.718
N 0.079 0.649 0.635
N 0.538 0.792 0.552
N 0.995 0.608 0.466
N 0.868 0.087 0.207
K has 5 or 7 S/N at 2.75–3.13 Å; Ti has 4 or 6 S/N at 1.86–2.31 Å; Al has 4 S/N at 1.87–2.30 Å.
Volume 13.75 Å³/atom. Energy +1.4 meV/atom.
By those neighbours, the K polyhedra share corners, edges and faces with one another and form sheets; the Ti polyhedra share corners and edges with one another and form chains and sheets; the Al polyhedra share corners with one another and form chains and sheets. All the bonds between cations and anions together form a three-dimensional network.

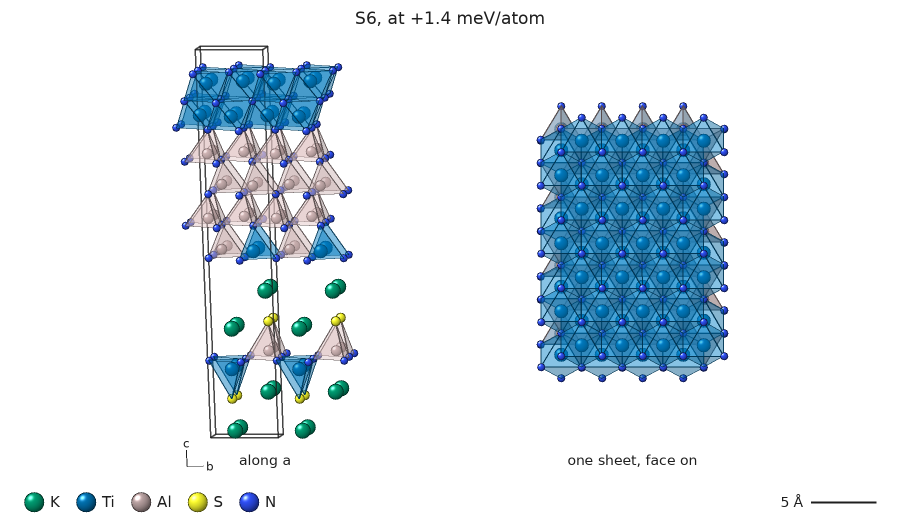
S6, at +1.4 meV/atom, seen along a (left) and as one sheet, face on (right), with its conventional cell outlined. Polyhedra are drawn round Ti and Al, and the bonds of K are left out.

S7, with 36 atoms in the cell that was calculated:
P1; a 3.143, b 5.262, c 29.982, α 92.2, β 93.0, γ 90.0
K 0.332 0.768 0.119
K 0.966 0.825 0.389
K 0.282 0.252 0.021
K 0.917 0.298 0.288
Ti 0.731 0.063 0.921
Ti 0.685 0.409 0.834
Ti 0.386 0.784 0.226
Ti 0.231 0.567 0.922
Ti 0.184 0.908 0.834
Ti 0.513 0.639 0.486
Al 0.638 0.035 0.739
Al 0.097 0.181 0.655
Al 0.555 0.001 0.571
Al 0.013 0.139 0.487
Al 0.138 0.535 0.739
Al 0.597 0.682 0.655
Al 0.056 0.495 0.572
Al 0.864 0.284 0.183
S 0.425 0.802 0.304
S 0.826 0.266 0.108
N 0.745 0.409 0.950
N 0.207 0.234 0.875
N 0.670 0.053 0.801
N 0.128 0.193 0.718
N 0.586 0.015 0.634
N 0.045 0.156 0.550
N 0.504 0.972 0.467
N 0.375 0.445 0.205
N 0.245 0.912 0.949
N 0.708 0.733 0.875
N 0.170 0.554 0.801
N 0.628 0.693 0.718
N 0.087 0.514 0.634
N 0.546 0.656 0.552
N 0.003 0.470 0.466
N 0.875 0.950 0.205
K has 5 or 7 S/N at 2.74–3.15 Å; Ti has 4 or 6 S/N at 1.86–2.33 Å; Al has 4 S/N at 1.87–2.26 Å.
Volume 13.74 Å³/atom. Energy +1.5 meV/atom.
By those neighbours, the K polyhedra share corners, edges and faces with one another and form sheets; the Ti polyhedra share corners and edges with one another and form chains and sheets; the Al polyhedra share corners with one another and form chains and sheets. All the bonds between cations and anions together form a three-dimensional network.

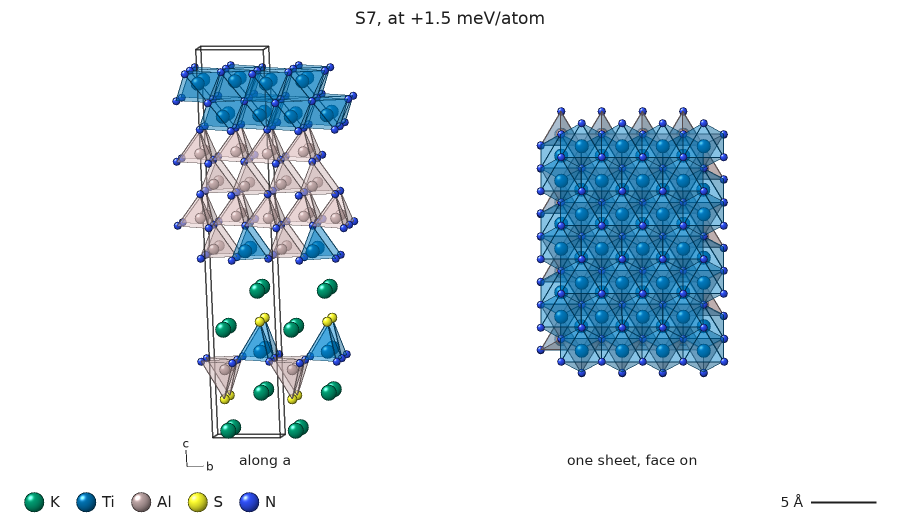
S7, at +1.5 meV/atom, seen along a (left) and as one sheet, face on (right), with its conventional cell outlined. Polyhedra are drawn round Ti and Al, and the bonds of K are left out.

S8, with 36 atoms in the cell that was calculated:
P1; a 3.122, b 5.283, c 29.760, α 88.3, β 90.0, γ 90.0
K 0.147 0.701 0.125
K 0.147 0.696 0.389
K 0.149 0.215 0.024
K 0.146 0.217 0.293
Ti 0.148 0.896 0.924
Ti 0.147 0.557 0.836
Ti 0.148 0.697 0.234
Ti 0.648 0.400 0.923
Ti 0.646 0.057 0.836
Ti 0.148 0.300 0.484
Al 0.148 0.921 0.740
Al 0.648 0.770 0.656
Al 0.148 0.948 0.572
Al 0.649 0.806 0.488
Al 0.648 0.422 0.740
Al 0.148 0.269 0.656
Al 0.649 0.452 0.572
Al 0.648 0.189 0.188
S 0.647 0.725 0.302
S 0.648 0.204 0.112
N 0.148 0.553 0.952
N 0.648 0.731 0.877
N 0.148 0.907 0.803
N 0.648 0.761 0.719
N 0.148 0.937 0.635
N 0.649 0.789 0.551
N 0.148 0.965 0.468
N 0.148 0.020 0.208
N 0.648 0.057 0.952
N 0.148 0.230 0.877
N 0.648 0.408 0.803
N 0.148 0.261 0.719
N 0.648 0.437 0.635
N 0.149 0.290 0.550
N 0.648 0.478 0.464
N 0.648 0.518 0.211
K has 5 or 7 S/N at 2.75–3.12 Å; Ti has 4 to 6 S/N at 1.85–2.57 Å; Al has 4 S/N at 1.86–2.27 Å.
Volume 13.63 Å³/atom. Energy +2.5 meV/atom.
By those neighbours, the K polyhedra share corners, edges and faces with one another and form sheets; the Ti polyhedra share corners and edges with one another and form chains and sheets; the Al polyhedra share corners with one another and form chains and sheets. All the bonds between cations and anions together form a three-dimensional network.

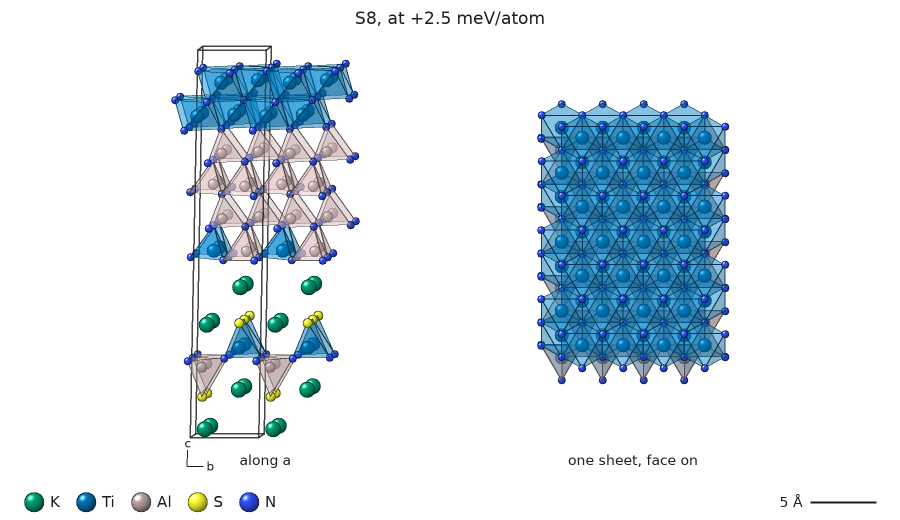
S8, at +2.5 meV/atom, seen along a (left) and as one sheet, face on (right), with its conventional cell outlined. Polyhedra are drawn round Ti and Al, and the bonds of K are left out.

S9, with 36 atoms in the cell that was calculated:
P1; a 3.143, b 5.263, c 29.952, α 88.7, β 87.0, γ 90.0
K 0.251 0.378 0.882
K 0.885 0.412 0.612
K 0.199 0.869 0.980
K 0.835 0.893 0.713
Ti 0.648 0.687 0.080
Ti 0.605 0.041 0.167
Ti 0.304 0.384 0.775
Ti 0.149 0.191 0.079
Ti 0.105 0.541 0.168
Ti 0.931 0.805 0.517
Al 0.558 0.683 0.262
Al 0.516 0.006 0.346
Al 0.474 0.651 0.430
Al 0.433 0.300 0.513
Al 0.058 0.182 0.262
Al 0.016 0.506 0.346
Al 0.974 0.154 0.430
Al 0.783 0.888 0.818
S 0.343 0.396 0.697
S 0.744 0.877 0.893
N 0.663 0.030 0.051
N 0.125 0.862 0.126
N 0.589 0.688 0.200
N 0.547 0.017 0.283
N 0.506 0.666 0.367
N 0.964 0.812 0.451
N 0.923 0.142 0.533
N 0.294 0.047 0.796
N 0.162 0.534 0.052
N 0.625 0.361 0.126
N 0.089 0.188 0.200
N 0.047 0.517 0.283
N 0.006 0.166 0.367
N 0.464 0.313 0.450
N 0.421 0.629 0.537
N 0.794 0.552 0.796
K has 5 or 7 S/N at 2.74–3.14 Å; Ti has 4 or 6 S/N at 1.84–2.33 Å; Al has 4 S/N at 1.86–2.26 Å.
Volume 13.74 Å³/atom. Energy +2.6 meV/atom.
By those neighbours, the K polyhedra share corners, edges and faces with one another and form sheets; the Ti polyhedra share corners and edges with one another and form chains and sheets; the Al polyhedra share corners with one another and form chains and sheets. All the bonds between cations and anions together form a three-dimensional network.

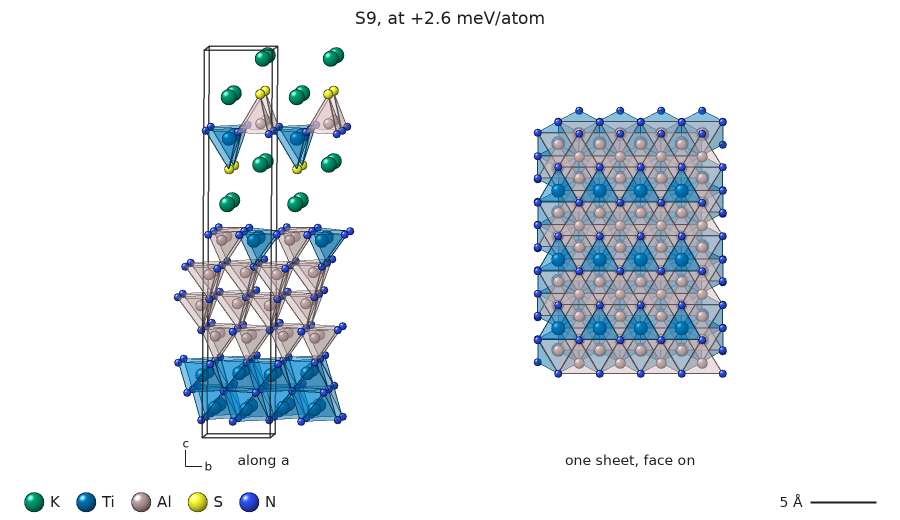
S9, at +2.6 meV/atom, seen along a (left) and as one sheet, face on (right), with its conventional cell outlined. Polyhedra are drawn round Ti and Al, and the bonds of K are left out.

S10, with 36 atoms in the cell that was calculated:
P1; a 3.143, b 5.263, c 29.971, α 88.0, β 87.0, γ 90.0
K 0.795 0.684 0.881
K 0.428 0.722 0.614
K 0.745 0.159 0.982
K 0.379 0.211 0.712
Ti 0.696 0.804 0.081
Ti 0.648 0.424 0.169
Ti 0.195 0.307 0.082
Ti 0.147 0.924 0.169
Ti 0.476 0.360 0.519
Ti 0.327 0.196 0.817
Al 0.603 0.751 0.264
Al 0.061 0.893 0.348
Al 0.519 0.039 0.432
Al 0.978 0.866 0.515
Al 0.848 0.696 0.775
Al 0.103 0.251 0.264
Al 0.561 0.392 0.348
Al 0.019 0.543 0.432
S 0.886 0.714 0.698
S 0.289 0.181 0.894
N 0.709 0.469 0.054
N 0.171 0.618 0.128
N 0.634 0.766 0.201
N 0.092 0.910 0.285
N 0.550 0.051 0.369
N 0.009 0.874 0.452
N 0.468 0.018 0.534
N 0.838 0.030 0.795
N 0.209 0.974 0.053
N 0.672 0.117 0.128
N 0.134 0.267 0.201
N 0.592 0.410 0.285
N 0.050 0.550 0.369
N 0.509 0.375 0.453
N 0.966 0.529 0.538
N 0.338 0.535 0.795
K has 5 or 7 S/N at 2.74–3.13 Å; Ti has 4 or 6 S/N at 1.84–2.31 Å; Al has 4 S/N at 1.86–2.30 Å.
Volume 13.75 Å³/atom. Energy +2.7 meV/atom.
By those neighbours, the K polyhedra share corners, edges and faces with one another and form sheets; the Ti polyhedra share corners and edges with one another and form chains and sheets; the Al polyhedra share corners with one another and form chains and sheets. All the bonds between cations and anions together form a three-dimensional network.

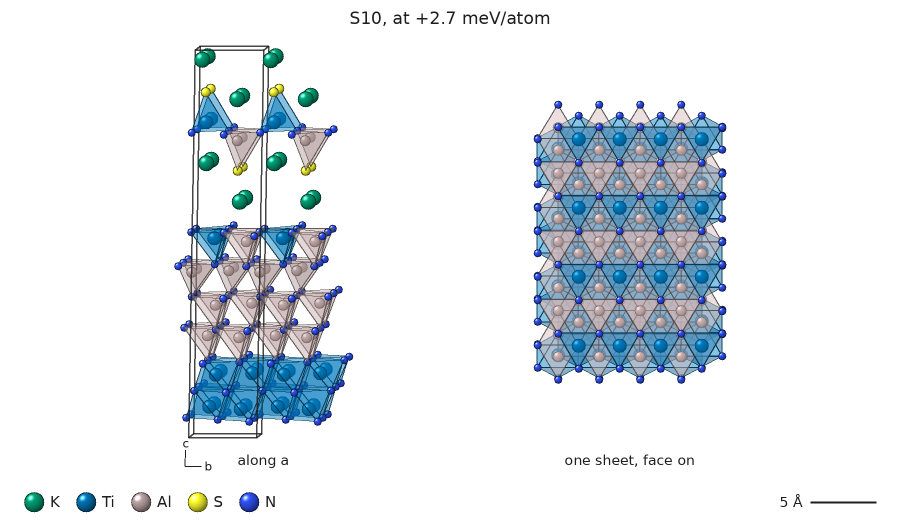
S10, at +2.7 meV/atom, seen along a (left) and as one sheet, face on (right), with its conventional cell outlined. Polyhedra are drawn round Ti and Al, and the bonds of K are left out.

S11, with 36 atoms in the cell that was calculated:
P1; a 3.139, b 5.261, c 29.979, α 89.0, β 87.0, γ 90.0
K 0.782 0.768 0.882
K 0.415 0.808 0.612
K 0.733 0.255 0.981
K 0.364 0.291 0.713
Ti 0.683 0.911 0.079
Ti 0.636 0.543 0.167
Ti 0.834 0.786 0.775
Ti 0.182 0.415 0.080
Ti 0.136 0.043 0.167
Ti 0.464 0.199 0.518
Al 0.591 0.886 0.262
Al 0.050 0.712 0.346
Al 0.508 0.867 0.429
Al 0.967 0.694 0.514
Al 0.091 0.386 0.263
Al 0.550 0.212 0.346
Al 0.008 0.370 0.430
Al 0.313 0.272 0.818
S 0.873 0.792 0.697
S 0.276 0.266 0.894
N 0.696 0.574 0.052
N 0.159 0.731 0.126
N 0.622 0.887 0.200
N 0.081 0.721 0.283
N 0.539 0.873 0.367
N 0.998 0.705 0.450
N 0.955 0.024 0.537
N 0.824 0.118 0.796
N 0.197 0.078 0.052
N 0.659 0.230 0.127
N 0.122 0.387 0.200
N 0.581 0.221 0.283
N 0.039 0.372 0.367
N 0.498 0.203 0.451
N 0.457 0.537 0.533
N 0.324 0.613 0.796
K has 5 or 7 S/N at 2.74–3.14 Å; Ti has 4 or 6 S/N at 1.84–2.33 Å; Al has 4 S/N at 1.87–2.27 Å.
Volume 13.73 Å³/atom. Energy +3.2 meV/atom.
By those neighbours, the K polyhedra share corners, edges and faces with one another and form sheets; the Ti polyhedra share corners and edges with one another and form chains and sheets; the Al polyhedra share corners with one another and form chains and sheets. All the bonds between cations and anions together form a three-dimensional network.

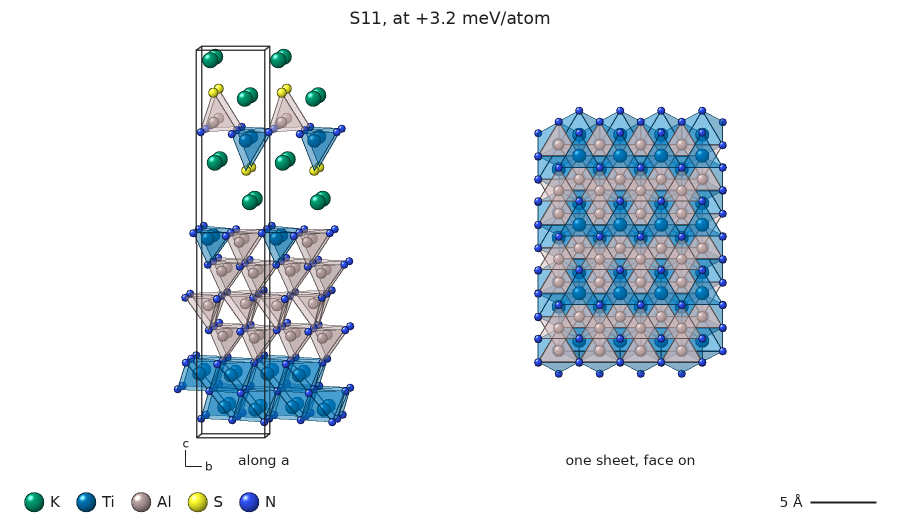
S11, at +3.2 meV/atom, seen along a (left) and as one sheet, face on (right), with its conventional cell outlined. Polyhedra are drawn round Ti and Al, and the bonds of K are left out.

S12, with 36 atoms in the cell that was calculated:
P1; a 3.122, b 5.281, c 29.877, α 94.7, β 90.0, γ 90.0
K 0.784 0.483 0.875
K 0.785 0.316 0.611
K 0.786 0.033 0.976
K 0.785 0.860 0.707
Ti 0.788 0.416 0.075
Ti 0.787 0.811 0.164
Ti 0.784 0.418 0.766
Ti 0.288 0.913 0.077
Ti 0.287 0.311 0.163
Ti 0.288 0.789 0.516
Al 0.788 0.506 0.259
Al 0.288 0.711 0.343
Al 0.288 0.084 0.427
Al 0.788 0.282 0.511
Al 0.288 0.007 0.260
Al 0.788 0.211 0.343
Al 0.788 0.583 0.428
Al 0.284 0.955 0.812
S 0.285 0.347 0.698
S 0.285 0.988 0.888
N 0.788 0.742 0.048
N 0.288 0.611 0.122
N 0.788 0.481 0.197
N 0.288 0.680 0.281
N 0.788 0.557 0.365
N 0.788 0.257 0.448
N 0.288 0.136 0.532
N 0.784 0.111 0.792
N 0.287 0.237 0.047
N 0.788 0.112 0.123
N 0.288 0.981 0.197
N 0.788 0.180 0.281
N 0.288 0.056 0.365
N 0.288 0.757 0.449
N 0.788 0.623 0.534
N 0.284 0.612 0.790
K has 5 or 7 S/N at 2.74–3.12 Å; Ti has 4 to 6 S/N at 1.85–2.57 Å; Al has 4 S/N at 1.87–2.27 Å.
Volume 13.64 Å³/atom. Energy +3.9 meV/atom.
By those neighbours, the K polyhedra share corners, edges and faces with one another and form sheets; the Ti polyhedra share corners and edges with one another and form chains and sheets; the Al polyhedra share corners with one another and form chains and sheets. All the bonds between cations and anions together form a three-dimensional network.

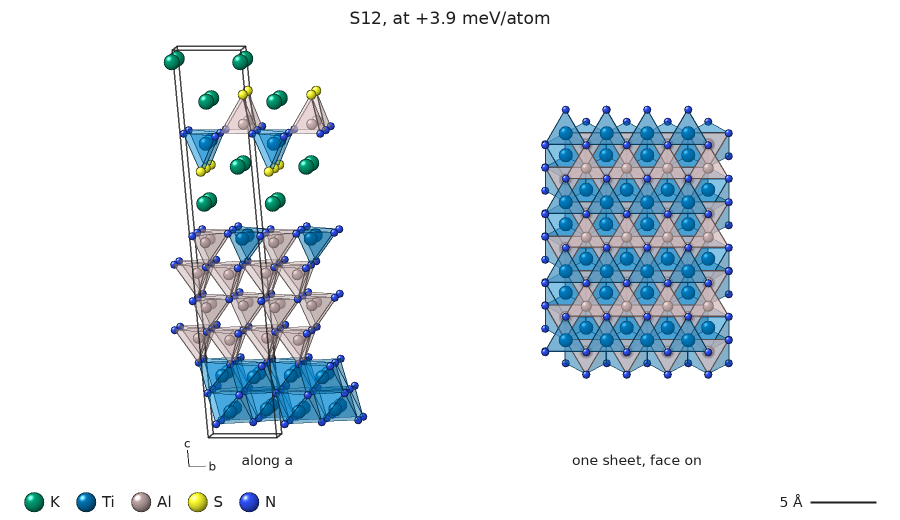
S12, at +3.9 meV/atom, seen along a (left) and as one sheet, face on (right), with its conventional cell outlined. Polyhedra are drawn round Ti and Al, and the bonds of K are left out.

S13, with 36 atoms in the cell that was calculated:
P1; a 3.123, b 5.280, c 29.846, α 92.5, β 93.0, γ 90.0
K 0.751 0.541 0.875
K 0.616 0.436 0.611
K 0.802 0.071 0.977
K 0.666 0.955 0.707
Ti 0.851 0.433 0.076
Ti 0.396 0.309 0.164
Ti 0.696 0.500 0.767
Ti 0.352 0.930 0.077
Ti 0.896 0.809 0.164
Ti 0.066 0.208 0.514
Al 0.442 0.984 0.260
Al 0.983 0.171 0.344
Al 0.024 0.529 0.428
Al 0.566 0.707 0.514
Al 0.942 0.484 0.260
Al 0.483 0.670 0.344
Al 0.524 0.022 0.428
Al 0.219 0.027 0.812
S 0.161 0.444 0.699
S 0.258 0.044 0.889
N 0.838 0.764 0.049
N 0.875 0.119 0.123
N 0.412 0.972 0.197
N 0.953 0.154 0.281
N 0.493 0.012 0.365
N 0.535 0.695 0.450
N 0.076 0.549 0.533
N 0.709 0.188 0.792
N 0.338 0.260 0.048
N 0.375 0.618 0.123
N 0.912 0.473 0.197
N 0.452 0.653 0.281
N 0.993 0.513 0.365
N 0.034 0.194 0.448
N 0.576 0.047 0.534
N 0.207 0.689 0.790
K has 5 or 7 S/N at 2.74–3.12 Å; Ti has 4 to 6 S/N at 1.85–2.57 Å; Al has 4 S/N at 1.87–2.27 Å.
Volume 13.64 Å³/atom. Energy +4.1 meV/atom.
By those neighbours, the K polyhedra share corners, edges and faces with one another and form sheets; the Ti polyhedra share corners and edges with one another and form chains and sheets; the Al polyhedra share corners with one another and form chains and sheets. All the bonds between cations and anions together form a three-dimensional network.

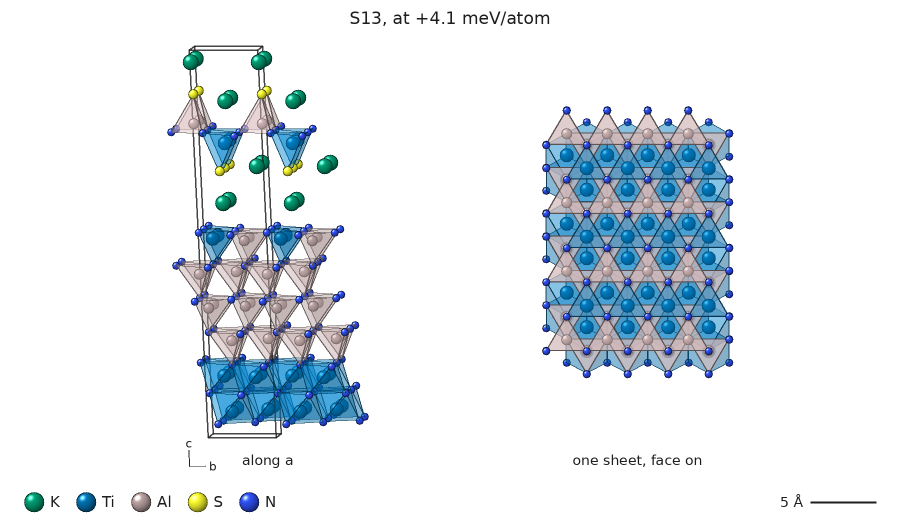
S13, at +4.1 meV/atom, seen along a (left) and as one sheet, face on (right), with its conventional cell outlined. Polyhedra are drawn round Ti and Al, and the bonds of K are left out.

S14, with 36 atoms in the cell that was calculated:
Cm; a 59.876, b 3.144, c 5.261, α 90.0, β 91.0, γ 90.0
K 2a 0.205 0.000 0.785
K 2a 0.070 0.500 0.755
K 2a 0.254 0.000 0.300
K 2a 0.120 0.500 0.261
Ti 2a 0.304 0.500 0.141
Ti 2a 0.347 0.500 0.516
Ti 2a 0.151 0.000 0.766
Ti 2a 0.303 0.000 0.644
Ti 2a 0.348 0.000 0.016
Ti 2a 0.021 0.000 0.541
Al 2a 0.395 0.500 0.179
Al 2a 0.437 0.000 0.028
Al 2a 0.479 0.500 0.875
Al 2a 0.021 0.500 0.040
Al 2a 0.395 0.000 0.679
Al 2a 0.437 0.500 0.529
Al 2a 0.478 0.000 0.369
Al 2a 0.173 0.500 0.280
S 2a 0.112 0.000 0.760
S 2a 0.211 0.500 0.286
N 2a 0.289 0.500 0.478
N 2a 0.327 0.000 0.327
N 2a 0.405 0.500 0.518
N 2a 0.405 0.000 0.018
N 2a 0.447 0.500 0.869
N 2a 0.489 0.000 0.037
N 2a 0.031 0.000 0.880
N 2a 0.162 0.000 0.434
N 2a 0.290 0.000 0.982
N 2a 0.327 0.500 0.826
N 2a 0.364 0.000 0.670
N 2a 0.364 0.500 0.170
N 2a 0.447 0.000 0.368
N 2a 0.489 0.500 0.536
N 2a 0.031 0.500 0.378
N 2a 0.162 0.500 0.939
K has 5 or 7 S/N at 2.74–3.15 Å; Ti has 4 or 6 S/N at 1.86–2.33 Å; Al has 4 S/N at 1.87–2.26 Å.
Volume 13.75 Å³/atom. Energy +4.2 meV/atom.
By those neighbours, the K polyhedra share corners, edges and faces with one another and form sheets; the Ti polyhedra share corners and edges with one another and form chains and sheets; the Al polyhedra share corners with one another and form chains and sheets. All the bonds between cations and anions together form a three-dimensional network.

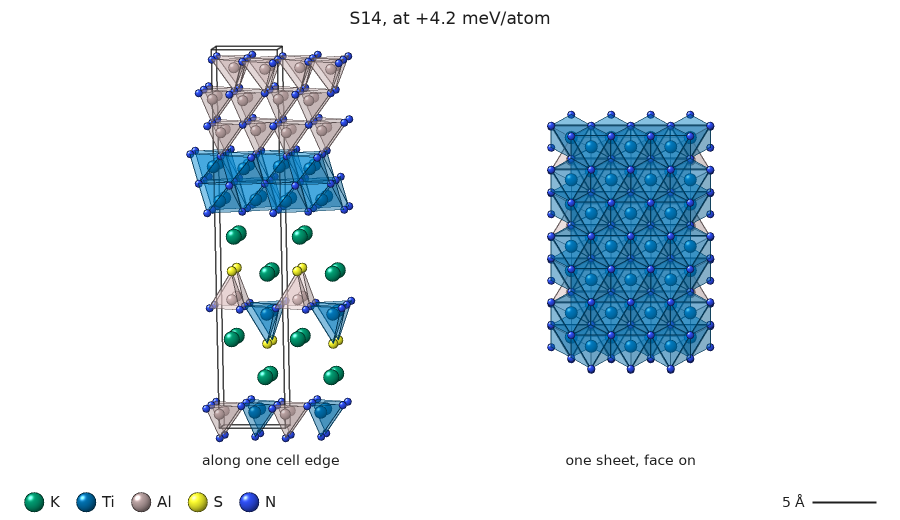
S14, at +4.2 meV/atom, seen along one cell edge (left) and as one sheet, face on (right), with its smallest cell outlined. Polyhedra are drawn round Ti and Al where four to nine neighbours enclose it, and the bonds of K are left out.

S15, with 36 atoms in the cell that was calculated:
P1; a 3.139, b 5.258, c 30.101, α 94.7, β 93.0, γ 90.0
K 0.200 0.014 0.118
K 0.837 0.149 0.388
K 0.152 0.463 0.020
K 0.785 0.600 0.287
Ti 0.105 0.083 0.921
Ti 0.561 0.182 0.834
Ti 0.254 0.072 0.225
Ti 0.604 0.586 0.920
Ti 0.062 0.682 0.833
Ti 0.386 0.711 0.482
Al 0.513 0.491 0.738
Al 0.972 0.287 0.655
Al 0.430 0.412 0.572
Al 0.888 0.210 0.488
Al 0.014 0.991 0.738
Al 0.472 0.787 0.655
Al 0.930 0.913 0.571
Al 0.732 0.542 0.182
S 0.293 0.107 0.303
S 0.694 0.508 0.107
N 0.118 0.756 0.948
N 0.081 0.384 0.874
N 0.545 0.515 0.801
N 0.003 0.318 0.717
N 0.461 0.440 0.634
N 0.877 0.531 0.464
N 0.378 0.045 0.467
N 0.243 0.397 0.204
N 0.619 0.261 0.949
N 0.581 0.886 0.874
N 0.045 0.014 0.801
N 0.503 0.818 0.717
N 0.961 0.939 0.634
N 0.419 0.739 0.550
N 0.920 0.241 0.551
N 0.743 0.892 0.204
K has 5 or 7 S/N at 2.74–3.14 Å; Ti has 4 or 6 S/N at 1.86–2.33 Å; Al has 4 S/N at 1.87–2.26 Å.
Volume 13.74 Å³/atom. Energy +4.6 meV/atom.
By those neighbours, the K polyhedra share corners, edges and faces with one another and form sheets; the Ti polyhedra share corners and edges with one another and form chains and sheets; the Al polyhedra share corners with one another and form chains and sheets. All the bonds between cations and anions together form a three-dimensional network.

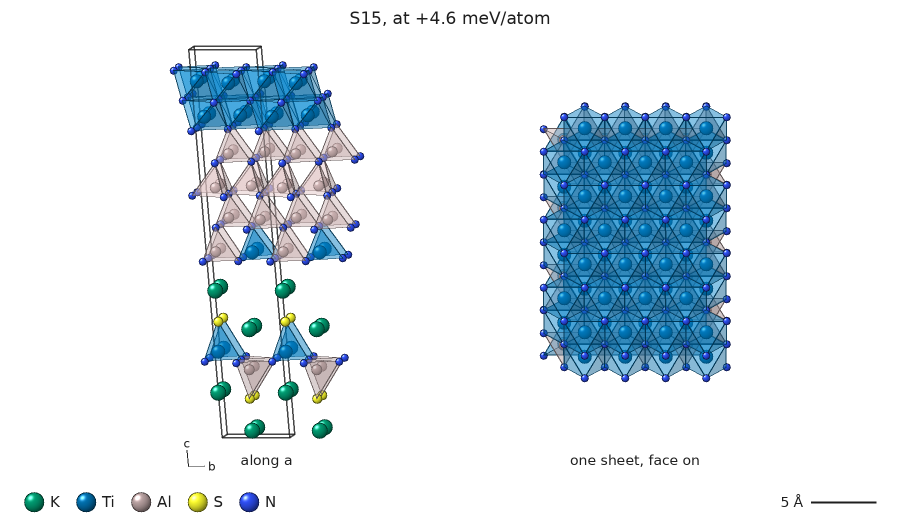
S15, at +4.6 meV/atom, seen along a (left) and as one sheet, face on (right), with its conventional cell outlined. Polyhedra are drawn round Ti and Al, and the bonds of K are left out.

S16, with 36 atoms in the cell that was calculated:
P1; a 3.140, b 5.258, c 30.000, α 92.9, β 90.0, γ 90.0
K 0.175 0.693 0.881
K 0.676 0.607 0.611
K 0.174 0.217 0.979
K 0.676 0.137 0.712
Ti 0.173 0.910 0.077
Ti 0.175 0.576 0.166
Ti 0.176 0.654 0.774
Ti 0.673 0.414 0.079
Ti 0.675 0.075 0.165
Ti 0.176 0.366 0.514
Al 0.175 0.955 0.260
Al 0.675 0.814 0.344
Al 0.176 0.000 0.428
Al 0.676 0.864 0.513
Al 0.675 0.455 0.261
Al 0.175 0.314 0.344
Al 0.676 0.506 0.427
Al 0.675 0.177 0.816
S 0.176 0.633 0.696
S 0.675 0.197 0.892
N 0.173 0.563 0.050
N 0.674 0.748 0.124
N 0.174 0.932 0.198
N 0.675 0.799 0.281
N 0.175 0.982 0.365
N 0.676 0.847 0.449
N 0.176 0.708 0.533
N 0.676 0.831 0.795
N 0.673 0.066 0.050
N 0.173 0.247 0.125
N 0.674 0.433 0.198
N 0.175 0.299 0.281
N 0.675 0.483 0.365
N 0.176 0.346 0.448
N 0.676 0.207 0.534
N 0.175 0.326 0.795
K has 5 or 7 S/N at 2.74–3.14 Å; Ti has 4 or 6 S/N at 1.86–2.33 Å; Al has 4 S/N at 1.87–2.26 Å.
Volume 13.74 Å³/atom. Energy +4.8 meV/atom.
By those neighbours, the K polyhedra share corners, edges and faces with one another and form sheets; the Ti polyhedra share corners and edges with one another and form chains and sheets; the Al polyhedra share corners with one another and form chains and sheets. All the bonds between cations and anions together form a three-dimensional network.

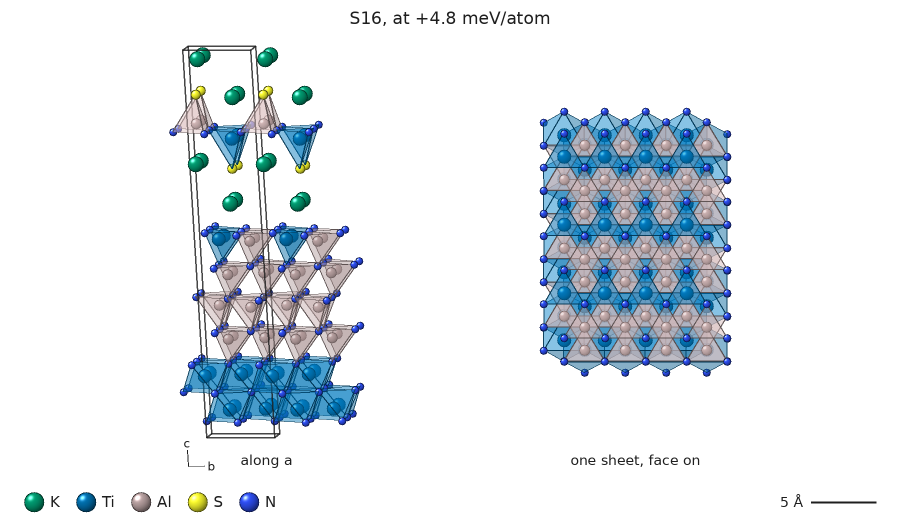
S16, at +4.8 meV/atom, seen along a (left) and as one sheet, face on (right), with its conventional cell outlined. Polyhedra are drawn round Ti and Al, and the bonds of K are left out.

S17, with 36 atoms in the cell that was calculated:
Cm; a 60.001, b 3.143, c 5.259, α 90.0, β 91.9, γ 90.0
K 2a 0.225 0.500 0.129
K 2a 0.091 0.000 0.084
K 2a 0.274 0.500 0.645
K 2a 0.141 0.000 0.605
Ti 2a 0.324 0.000 0.143
Ti 2a 0.369 0.000 0.797
Ti 2a 0.172 0.500 0.117
Ti 2a 0.326 0.500 0.643
Ti 2a 0.368 0.500 0.294
Ti 2a 0.043 0.500 0.550
Al 2a 0.416 0.000 0.166
Al 2a 0.458 0.500 0.017
Al 2a 0.500 0.000 0.196
Al 2a 0.041 0.000 0.053
Al 2a 0.416 0.500 0.666
Al 2a 0.458 0.000 0.516
Al 2a 0.500 0.500 0.698
Al 2a 0.193 0.000 0.615
S 2a 0.133 0.500 0.101
S 2a 0.231 0.000 0.631
N 2a 0.311 0.500 0.301
N 2a 0.348 0.500 0.973
N 2a 0.385 0.000 0.149
N 2a 0.427 0.500 0.007
N 2a 0.468 0.000 0.183
N 2a 0.010 0.000 0.038
N 2a 0.051 0.500 0.212
N 2a 0.183 0.500 0.456
N 2a 0.311 0.000 0.794
N 2a 0.348 0.000 0.471
N 2a 0.385 0.500 0.650
N 2a 0.427 0.000 0.507
N 2a 0.468 0.500 0.682
N 2a 0.010 0.500 0.539
N 2a 0.052 0.000 0.726
N 2a 0.183 0.000 0.951
K has 5 or 7 S/N at 2.81–3.14 Å; Ti has 4 or 6 S/N at 1.86–2.34 Å; Al has 4 S/N at 1.87–2.26 Å.
Volume 13.77 Å³/atom. Energy +5.1 meV/atom.

S18, with 36 atoms in the cell that was calculated:
Pm; a 5.282, b 3.122, c 29.772, α 90.0, β 91.6, γ 90.0
K 1b 0.661 0.500 0.127
K 1b 0.744 0.500 0.391
K 1b 0.147 0.500 0.026
K 1b 0.231 0.500 0.296
Ti 1b 0.796 0.500 0.927
Ti 1b 0.428 0.500 0.838
Ti 1b 0.692 0.500 0.236
Ti 1a 0.300 0.000 0.925
Ti 1a 0.928 0.000 0.838
Ti 1b 0.379 0.500 0.486
Al 1b 0.757 0.500 0.743
Al 1a 0.905 0.000 0.658
Al 1b 0.055 0.500 0.574
Al 1a 0.885 0.000 0.490
Al 1a 0.257 0.000 0.743
Al 1b 0.404 0.500 0.658
Al 1a 0.559 0.000 0.574
Al 1a 0.169 0.000 0.190
S 1a 0.742 0.000 0.304
S 1a 0.160 0.000 0.114
N 1b 0.462 0.500 0.954
N 1a 0.616 0.000 0.879
N 1b 0.768 0.500 0.805
N 1a 0.918 0.000 0.721
N 1b 0.065 0.500 0.637
N 1a 0.889 0.000 0.553
N 1b 0.038 0.500 0.470
N 1b 0.006 0.500 0.210
N 1a 0.967 0.000 0.954
N 1b 0.115 0.500 0.879
N 1a 0.269 0.000 0.805
N 1b 0.418 0.500 0.721
N 1a 0.565 0.000 0.637
N 1b 0.390 0.500 0.552
N 1a 0.550 0.000 0.466
N 1a 0.505 0.000 0.213
K has 5 or 7 S/N at 2.75–3.12 Å; Ti has 4 to 6 S/N at 1.85–2.57 Å; Al has 4 S/N at 1.86–2.27 Å.
Volume 13.63 Å³/atom. Energy +5.1 meV/atom.

S19, with 36 atoms in the cell that was calculated:
Cm; a 59.668, b 3.121, c 5.276, α 90.0, β 93.5, γ 90.0
K 2a 0.967 0.500 0.667
K 2a 0.832 0.500 0.619
K 2a 0.514 0.000 0.195
K 2a 0.883 0.500 0.151
Ti 2a 0.563 0.000 0.893
Ti 2a 0.608 0.000 0.570
Ti 2a 0.564 0.500 0.397
Ti 2a 0.607 0.500 0.069
Ti 2a 0.783 0.000 0.375
Ti 2a 0.936 0.500 0.172
Al 2a 0.655 0.000 0.951
Al 2a 0.697 0.500 0.815
Al 2a 0.740 0.000 0.006
Al 2a 0.783 0.500 0.873
Al 2a 0.913 0.000 0.671
Al 2a 0.656 0.500 0.451
Al 2a 0.698 0.000 0.314
Al 2a 0.739 0.500 0.512
S 2a 0.875 0.000 0.645
S 2a 0.969 0.000 0.161
N 2a 0.550 0.000 0.545
N 2a 0.587 0.500 0.736
N 2a 0.624 0.000 0.925
N 2a 0.666 0.500 0.794
N 2a 0.708 0.000 0.985
N 2a 0.750 0.500 0.853
N 2a 0.793 0.000 0.717
N 2a 0.923 0.500 0.842
N 2a 0.549 0.500 0.049
N 2a 0.587 0.000 0.235
N 2a 0.624 0.500 0.426
N 2a 0.666 0.000 0.294
N 2a 0.708 0.500 0.486
N 2a 0.750 0.000 0.352
N 2a 0.793 0.500 0.216
N 2a 0.924 0.000 0.342
K has 5 or 7 S/N at 2.71–3.10 Å; Ti has 4 to 6 S/N at 1.86–2.54 Å; Al has 4 S/N at 1.87–2.31 Å.
Volume 13.62 Å³/atom. Energy +5.2 meV/atom.

S20, with 36 atoms in the cell that was calculated:
Cm; a 59.956, b 3.138, c 5.258, α 90.0, β 92.0, γ 90.0
K 2a 0.279 0.500 0.770
K 2a 0.413 0.000 0.813
K 2a 0.228 0.500 0.247
K 2a 0.363 0.000 0.297
Ti 2a 0.179 0.500 0.893
Ti 2a 0.135 0.500 0.516
Ti 2a 0.179 0.000 0.396
Ti 2a 0.135 0.000 0.016
Ti 2a 0.460 0.000 0.453
Ti 2a 0.311 0.000 0.283
Al 2a 0.088 0.500 0.850
Al 2a 0.046 0.000 0.668
Al 2a 0.004 0.500 0.812
Al 2a 0.462 0.500 0.960
Al 2a 0.332 0.500 0.782
Al 2a 0.088 0.000 0.350
Al 2a 0.046 0.500 0.168
Al 2a 0.004 0.000 0.308
S 2a 0.370 0.500 0.800
S 2a 0.272 0.000 0.267
N 2a 0.193 0.500 0.559
N 2a 0.156 0.000 0.708
N 2a 0.119 0.500 0.857
N 2a 0.077 0.000 0.683
N 2a 0.035 0.500 0.827
N 2a 0.493 0.000 0.469
N 2a 0.452 0.000 0.111
N 2a 0.322 0.500 0.117
N 2a 0.193 0.000 0.063
N 2a 0.156 0.500 0.207
N 2a 0.119 0.000 0.357
N 2a 0.077 0.500 0.183
N 2a 0.035 0.000 0.327
N 2a 0.493 0.500 0.968
N 2a 0.450 0.500 0.622
N 2a 0.322 0.000 0.621
K has 5 or 7 S/N at 2.74–3.12 Å; Ti has 4 or 6 S/N at 1.84–2.30 Å; Al has 4 S/N at 1.87–2.29 Å.
Volume 13.73 Å³/atom. Energy +5.4 meV/atom.

S21, with 36 atoms in the cell that was calculated:
Cm; a 60.055, b 3.140, c 5.259, α 90.0, β 94.2, γ 90.0
K 2a 0.835 0.500 0.750
K 2a 0.970 0.000 0.877
K 2a 0.786 0.500 0.207
K 2a 0.920 0.000 0.327
Ti 2a 0.737 0.500 0.833
Ti 2a 0.692 0.500 0.435
Ti 2a 0.889 0.500 0.801
Ti 2a 0.736 0.000 0.336
Ti 2a 0.693 0.000 0.935
Ti 2a 0.517 0.500 0.298
Al 2a 0.645 0.500 0.742
Al 2a 0.603 0.000 0.865
Al 2a 0.561 0.500 0.993
Al 2a 0.519 0.000 0.794
Al 2a 0.645 0.000 0.242
Al 2a 0.603 0.500 0.365
Al 2a 0.561 0.000 0.496
Al 2a 0.867 0.000 0.274
S 2a 0.927 0.500 0.832
S 2a 0.829 0.000 0.244
N 2a 0.750 0.500 0.504
N 2a 0.713 0.000 0.637
N 2a 0.676 0.500 0.770
N 2a 0.676 0.000 0.270
N 2a 0.593 0.500 0.019
N 2a 0.551 0.000 0.824
N 2a 0.507 0.000 0.117
N 2a 0.878 0.500 0.127
N 2a 0.750 0.000 0.009
N 2a 0.713 0.500 0.136
N 2a 0.635 0.000 0.896
N 2a 0.634 0.500 0.396
N 2a 0.593 0.000 0.518
N 2a 0.551 0.500 0.322
N 2a 0.509 0.500 0.630
N 2a 0.878 0.000 0.622
K has 5 or 7 S/N at 2.75–3.14 Å; Ti has 4 or 6 S/N at 1.84–2.33 Å; Al has 4 S/N at 1.87–2.27 Å.
Volume 13.74 Å³/atom. Energy +5.8 meV/atom.

S22, with 36 atoms in the cell that was calculated:
Cm; a 60.154, b 3.145, c 5.260, α 90.0, β 94.8, γ 90.0
K 2a 0.328 0.000 0.217
K 2a 0.461 0.500 0.361
K 2a 0.278 0.000 0.666
K 2a 0.412 0.500 0.804
Ti 2a 0.226 0.000 0.635
Ti 2a 0.184 0.000 0.961
Ti 2a 0.228 0.500 0.136
Ti 2a 0.183 0.500 0.458
Ti 2a 0.008 0.000 0.786
Ti 2a 0.360 0.500 0.748
Al 2a 0.136 0.000 0.568
Al 2a 0.094 0.500 0.369
Al 2a 0.052 0.000 0.166
Al 2a 0.010 0.500 0.283
Al 2a 0.381 0.000 0.277
Al 2a 0.136 0.500 0.067
Al 2a 0.094 0.000 0.870
Al 2a 0.052 0.500 0.663
S 2a 0.419 0.000 0.311
S 2a 0.321 0.500 0.711
N 2a 0.241 0.000 0.985
N 2a 0.204 0.500 0.794
N 2a 0.167 0.000 0.594
N 2a 0.125 0.500 0.395
N 2a 0.083 0.000 0.197
N 2a 0.042 0.500 0.318
N 2a 0.001 0.000 0.118
N 2a 0.370 0.000 0.928
N 2a 0.240 0.500 0.492
N 2a 0.204 0.000 0.293
N 2a 0.167 0.500 0.095
N 2a 0.125 0.000 0.895
N 2a 0.083 0.500 0.698
N 2a 0.042 0.000 0.816
N 2a 0.499 0.000 0.605
N 2a 0.371 0.500 0.424
K has 5 or 7 S/N at 2.79–3.12 Å; Ti has 4 or 6 S/N at 1.84–2.35 Å; Al has 4 S/N at 1.86–2.29 Å.
Volume 13.77 Å³/atom. Energy +6.4 meV/atom.

S23, with 36 atoms in the cell that was calculated:
P1; a 3.122, b 5.279, c 29.812, α 92.2, β 90.0, γ 90.0
K 0.062 0.008 0.872
K 0.061 0.992 0.609
K 0.061 0.524 0.974
K 0.061 0.516 0.704
Ti 0.560 0.712 0.074
Ti 0.560 0.371 0.161
Ti 0.062 0.998 0.764
Ti 0.059 0.208 0.073
Ti 0.060 0.871 0.162
Ti 0.560 0.453 0.514
Al 0.560 0.736 0.257
Al 0.060 0.915 0.341
Al 0.560 0.097 0.425
Al 0.060 0.956 0.508
Al 0.060 0.236 0.257
Al 0.560 0.414 0.341
Al 0.060 0.599 0.425
Al 0.562 0.492 0.810
S 0.562 0.023 0.696
S 0.562 0.511 0.886
N 0.059 0.864 0.046
N 0.059 0.544 0.120
N 0.560 0.724 0.194
N 0.060 0.904 0.278
N 0.560 0.083 0.362
N 0.060 0.939 0.446
N 0.560 0.116 0.530
N 0.062 0.322 0.790
N 0.559 0.368 0.045
N 0.560 0.045 0.120
N 0.060 0.224 0.194
N 0.560 0.405 0.278
N 0.060 0.582 0.363
N 0.560 0.439 0.447
N 0.060 0.631 0.532
N 0.562 0.821 0.787
K has 5 or 7 S/N at 2.74–3.12 Å; Ti has 4 to 6 S/N at 1.85–2.57 Å; Al has 4 S/N at 1.87–2.27 Å.
Volume 13.64 Å³/atom. Energy +6.5 meV/atom.

S24, with 36 atoms in the cell that was calculated:
Cm; a 59.745, b 3.121, c 5.276, α 90.0, β 93.6, γ 90.0
K 2a 0.496 0.500 0.328
K 2a 0.128 0.000 0.377
K 2a 0.446 0.500 0.799
K 2a 0.080 0.000 0.842
Ti 2a 0.396 0.500 0.102
Ti 2a 0.352 0.500 0.424
Ti 2a 0.051 0.000 0.352
Ti 2a 0.395 0.000 0.598
Ti 2a 0.352 0.000 0.925
Ti 2a 0.177 0.500 0.617
Al 2a 0.304 0.500 0.042
Al 2a 0.262 0.000 0.178
Al 2a 0.220 0.500 0.987
Al 2a 0.177 0.000 0.119
Al 2a 0.304 0.000 0.542
Al 2a 0.262 0.500 0.679
Al 2a 0.220 0.000 0.480
Al 2a 0.028 0.500 0.852
S 2a 0.085 0.500 0.337
S 2a 0.490 0.000 0.822
N 2a 0.410 0.500 0.450
N 2a 0.373 0.000 0.258
N 2a 0.335 0.500 0.068
N 2a 0.294 0.000 0.199
N 2a 0.252 0.500 0.008
N 2a 0.209 0.000 0.139
N 2a 0.167 0.500 0.275
N 2a 0.038 0.000 0.024
N 2a 0.410 0.000 0.946
N 2a 0.372 0.500 0.759
N 2a 0.335 0.000 0.568
N 2a 0.294 0.500 0.699
N 2a 0.252 0.000 0.507
N 2a 0.210 0.500 0.640
N 2a 0.166 0.000 0.776
N 2a 0.039 0.500 0.526
K has 5 or 7 S/N at 2.74–3.11 Å; Ti has 4 to 6 S/N at 1.85–2.57 Å; Al has 4 S/N at 1.87–2.27 Å.
Volume 13.64 Å³/atom. Energy +7.1 meV/atom.

S25, with 36 atoms in the cell that was calculated:
P1; a 3.118, b 5.277, c 29.894, α 93.5, β 93.0, γ 90.0
K 0.589 0.679 0.875
K 0.457 0.628 0.611
K 0.641 0.213 0.977
K 0.505 0.165 0.707
Ti 0.691 0.911 0.076
Ti 0.736 0.589 0.164
Ti 0.534 0.655 0.767
Ti 0.192 0.415 0.077
Ti 0.235 0.088 0.164
Ti 0.409 0.216 0.517
Al 0.782 0.969 0.260
Al 0.324 0.832 0.344
Al 0.866 0.021 0.428
Al 0.907 0.720 0.513
Al 0.282 0.469 0.260
Al 0.824 0.332 0.344
Al 0.366 0.524 0.428
Al 0.057 0.155 0.812
S 0.001 0.671 0.699
S 0.096 0.184 0.889
N 0.678 0.563 0.049
N 0.215 0.754 0.123
N 0.752 0.944 0.197
N 0.293 0.813 0.281
N 0.835 0.004 0.366
N 0.876 0.693 0.450
N 0.418 0.884 0.533
N 0.547 0.983 0.792
N 0.178 0.067 0.048
N 0.715 0.253 0.123
N 0.252 0.445 0.197
N 0.793 0.312 0.281
N 0.334 0.503 0.365
N 0.376 0.195 0.450
N 0.919 0.397 0.537
N 0.046 0.481 0.790
K has 5 or 7 S/N at 2.75–3.12 Å; Ti has 4 to 6 S/N at 1.84–2.56 Å; Al has 4 S/N at 1.86–2.28 Å.
Volume 13.62 Å³/atom. Energy +7.4 meV/atom.

S26, with 36 atoms in the cell that was calculated:
P1; a 3.141, b 5.256, c 30.123, α 85.2, β 87.0, γ 90.0
K 0.669 0.703 0.120
K 0.032 0.571 0.390
K 0.718 0.249 0.022
K 0.083 0.115 0.289
Ti 0.768 0.962 0.924
Ti 0.810 0.643 0.835
Ti 0.614 0.644 0.227
Ti 0.269 0.466 0.922
Ti 0.310 0.143 0.836
Ti 0.484 0.318 0.487
Al 0.858 0.035 0.741
Al 0.899 0.734 0.657
Al 0.441 0.935 0.573
Al 0.983 0.816 0.487
Al 0.358 0.535 0.741
Al 0.399 0.233 0.657
Al 0.941 0.441 0.573
Al 0.135 0.174 0.184
S 0.575 0.608 0.305
S 0.174 0.209 0.109
N 0.755 0.610 0.950
N 0.291 0.809 0.877
N 0.827 0.007 0.803
N 0.868 0.708 0.720
N 0.410 0.905 0.636
N 0.952 0.787 0.551
N 0.493 0.664 0.468
N 0.124 0.824 0.206
N 0.254 0.113 0.951
N 0.792 0.308 0.876
N 0.327 0.508 0.803
N 0.368 0.208 0.719
N 0.910 0.406 0.636
N 0.451 0.286 0.553
N 0.994 0.163 0.467
N 0.625 0.319 0.206
K has 5 or 7 S/N at 2.74–3.14 Å; Ti has 4 or 6 S/N at 1.86–2.33 Å; Al has 4 S/N at 1.87–2.27 Å.
Volume 13.75 Å³/atom. Energy +7.4 meV/atom.

S27, with 36 atoms in the cell that was calculated:
Pm; a 5.284, b 3.119, c 30.104, α 90.0, β 93.3, γ 90.0
K 1a 0.535 0.000 0.870
K 1a 0.410 0.000 0.608
K 1b 0.077 0.500 0.982
K 1a 0.936 0.000 0.703
Ti 1b 0.445 0.500 0.079
Ti 1b 0.827 0.500 0.167
Ti 1a 0.486 0.000 0.762
Ti 1a 0.942 0.000 0.080
Ti 1a 0.327 0.000 0.166
Ti 1a 0.760 0.000 0.515
Al 1b 0.511 0.500 0.261
Al 1a 0.705 0.000 0.344
Al 1a 0.068 0.000 0.428
Al 1b 0.253 0.500 0.511
Al 1a 0.011 0.000 0.261
Al 1b 0.204 0.500 0.345
Al 1b 0.564 0.500 0.428
Al 1b 0.017 0.500 0.808
S 1b 0.424 0.500 0.695
S 1b 0.039 0.500 0.883
N 1b 0.775 0.500 0.052
N 1a 0.633 0.000 0.125
N 1b 0.494 0.500 0.199
N 1a 0.682 0.000 0.282
N 1b 0.548 0.500 0.366
N 1b 0.238 0.500 0.448
N 1a 0.103 0.000 0.531
N 1a 0.176 0.000 0.788
N 1a 0.270 0.000 0.051
N 1b 0.135 0.500 0.126
N 1a 0.993 0.000 0.199
N 1b 0.182 0.500 0.282
N 1a 0.047 0.000 0.366
N 1a 0.737 0.000 0.449
N 1b 0.592 0.500 0.534
N 1b 0.676 0.500 0.785
K has 4 to 7 S/N at 2.72–3.12 Å; Ti has 4 to 6 S/N at 1.85–2.57 Å; Al has 4 S/N at 1.86–2.28 Å.
Volume 13.76 Å³/atom. Energy +8.1 meV/atom.

S37, with 36 atoms in the cell that was calculated:
P1; a 3.128, b 5.252, c 30.432, α 88.2, β 89.9, γ 90.0
K 0.953 0.790 0.908
K 0.446 0.033 0.610
K 0.951 0.274 0.991
K 0.953 0.324 0.815
Ti 0.950 0.922 0.087
Ti 0.946 0.549 0.173
Ti 0.442 0.671 0.517
Ti 0.450 0.426 0.088
Ti 0.446 0.049 0.173
Ti 0.453 0.340 0.712
Al 0.946 0.882 0.267
Al 0.445 0.701 0.349
Al 0.943 0.853 0.431
Al 0.952 0.777 0.731
Al 0.446 0.382 0.267
Al 0.944 0.202 0.349
Al 0.443 0.350 0.431
Al 0.942 0.178 0.513
S 0.953 0.561 0.661
S 0.452 0.291 0.901
N 0.950 0.588 0.059
N 0.448 0.739 0.132
N 0.947 0.889 0.205
N 0.445 0.715 0.287
N 0.944 0.860 0.370
N 0.443 0.685 0.452
N 0.942 0.842 0.536
N 0.952 0.124 0.726
N 0.450 0.092 0.059
N 0.949 0.238 0.133
N 0.447 0.389 0.205
N 0.945 0.215 0.287
N 0.444 0.361 0.370
N 0.943 0.184 0.451
N 0.442 0.329 0.532
N 0.452 0.614 0.752
K has 4 to 7 S/N at 2.71–3.58 Å; Ti has 4 to 6 S/N at 1.84–2.48 Å; Al has 4 S/N at 1.83–2.45 Å; Ti–Ti contacts of 3.04 Å.
Volume 13.88 Å³/atom. Energy +19.5 meV/atom.
By those neighbours, the K polyhedra share corners, edges and faces with one another and form sheets; the Ti polyhedra share corners and edges with one another and form chains and sheets; the Al polyhedra share corners with one another and form chains and sheets. All the bonds between cations and anions together form a three-dimensional network.

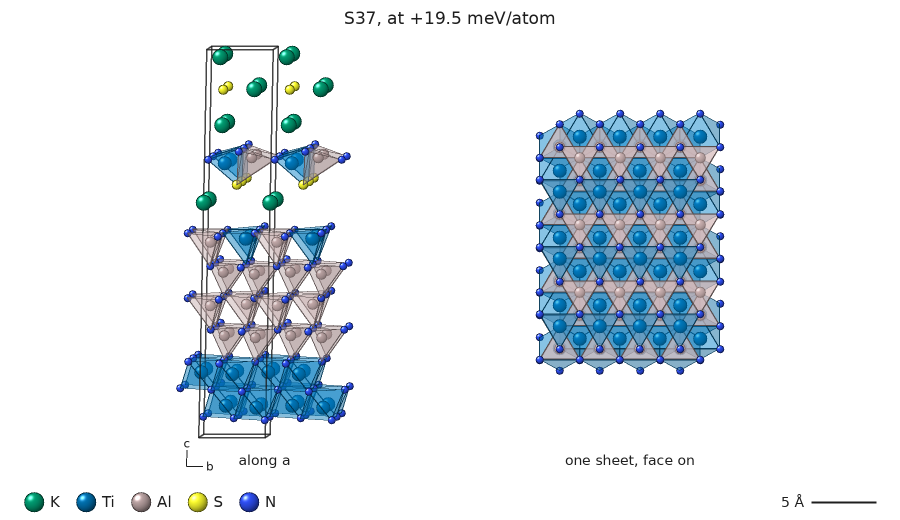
S37, at +19.5 meV/atom, seen along a (left) and as one sheet, face on (right), with its conventional cell outlined. Polyhedra are drawn round Ti and Al, and the bonds of K are left out.

S50, with 36 atoms in the cell that was calculated:
P1; a 5.714, b 6.477, c 15.212, α 81.8, β 80.0, γ 73.8
K 0.384 0.833 0.095
K 0.328 0.167 0.294
K 0.917 0.625 0.143
K 0.862 0.897 0.382
Ti 0.722 0.643 0.598
Ti 0.192 0.794 0.576
Ti 0.833 0.214 0.041
Ti 0.729 0.150 0.592
Ti 0.436 0.530 0.440
Ti 0.198 0.278 0.572
Al 0.863 0.801 0.774
Al 0.506 0.592 0.908
Al 0.345 0.940 0.747
Al 0.036 0.938 0.925
Al 0.865 0.299 0.776
Al 0.494 0.102 0.907
Al 0.342 0.440 0.744
Al 0.043 0.470 0.927
S 0.408 0.639 0.292
S 0.876 0.127 0.193
N 0.541 0.711 0.499
N 0.546 0.861 0.837
N 0.714 0.030 0.990
N 0.839 0.847 0.648
N 0.185 0.660 0.960
N 0.385 0.706 0.677
N 0.016 0.002 0.800
N 0.111 0.580 0.515
N 0.539 0.245 0.494
N 0.541 0.359 0.834
N 0.723 0.497 0.993
N 0.840 0.352 0.648
N 0.157 0.161 0.961
N 0.382 0.201 0.675
N 0.015 0.505 0.801
N 0.081 0.079 0.525
K has 4 or 6 S/N at 2.73–3.38 Å; Ti has 4 or 5 S/N at 1.84–2.35 Å (uncounted ones from 2.32); Al has 4 N at 1.81–1.97 Å; Ti–Al contacts of 2.58–2.60 Å; Ti–Ti contacts of 2.79–2.98 Å.
Volume 14.71 Å³/atom. Energy +24.3 meV/atom.
By those neighbours, the K polyhedra share corners, edges and faces with one another and form sheets; the Ti polyhedra share corners and edges with one another and form isolated groups and sheets; the Al polyhedra share corners with one another and form sheets. All the bonds between cations and anions together form a three-dimensional network.

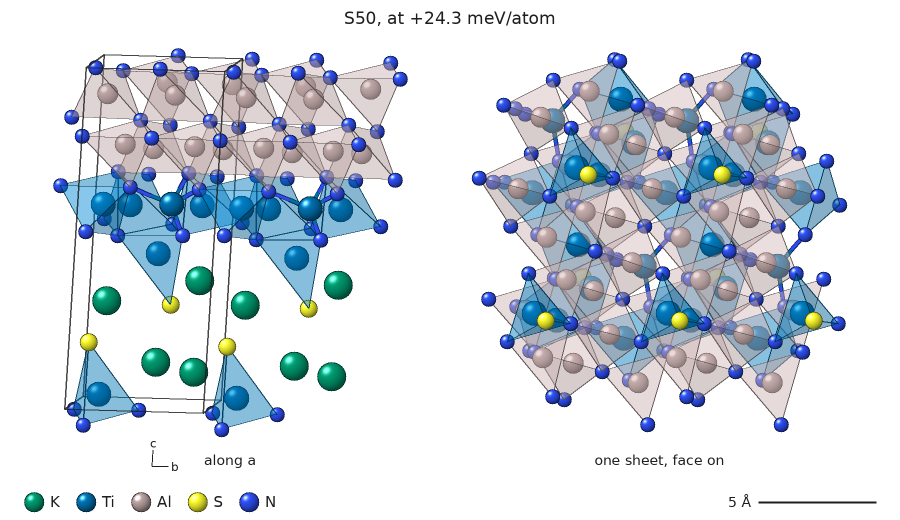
S50, at +24.3 meV/atom, seen along a (left) and as one sheet, face on (right), with its conventional cell outlined. Polyhedra are drawn round Ti and Al where four to nine neighbours enclose it, and the bonds of K are left out.

S62, with 36 atoms in the cell that was calculated:
P1; a 3.132, b 5.245, c 30.415, α 92.7, β 92.9, γ 90.0
K 0.099 0.093 0.599
K 0.184 0.151 0.772
K 0.287 0.048 0.976
K 0.144 0.621 0.690
Ti 0.231 0.352 0.870
Ti 0.337 0.741 0.074
Ti 0.382 0.407 0.161
Ti 0.837 0.245 0.075
Ti 0.881 0.906 0.161
Ti 0.053 0.689 0.506
Al 0.427 0.784 0.255
Al 0.969 0.641 0.338
Al 0.010 0.327 0.420
Al 0.551 0.193 0.502
Al 0.927 0.284 0.255
Al 0.469 0.141 0.338
Al 0.510 0.830 0.420
Al 0.722 0.783 0.852
S 0.642 0.120 0.686
S 0.757 0.575 0.921
N 0.324 0.394 0.048
N 0.860 0.579 0.121
N 0.397 0.762 0.193
N 0.938 0.627 0.276
N 0.479 0.809 0.358
N 0.520 0.171 0.440
N 0.061 0.353 0.522
N 0.212 0.623 0.830
N 0.823 0.899 0.047
N 0.361 0.078 0.121
N 0.897 0.263 0.194
N 0.438 0.127 0.276
N 0.979 0.309 0.358
N 0.020 0.672 0.441
N 0.562 0.867 0.526
N 0.724 0.133 0.855
K has 4 to 7 S/N at 2.76–3.65 Å (uncounted ones from 3.36); Ti has 4 to 6 S/N at 1.84–2.47 Å; Al has 4 S/N at 1.84–2.41 Å; Ti–Ti contacts of 3.04 Å.
Volume 13.85 Å³/atom. Energy +25.7 meV/atom.
By those neighbours, the K polyhedra share corners, edges and faces with one another and form sheets; the Ti polyhedra share corners and edges with one another and form chains and sheets; the Al polyhedra share corners with one another and form chains and sheets. All the bonds between cations and anions together form a three-dimensional network.

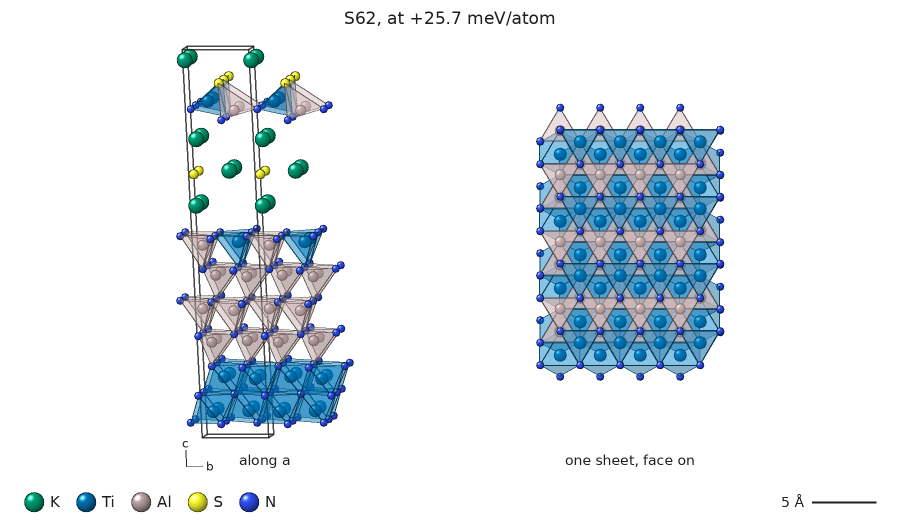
S62, at +25.7 meV/atom, seen along a (left) and as one sheet, face on (right), with its conventional cell outlined. Polyhedra are drawn round Ti and Al, and the bonds of K are left out.

S66, with 36 atoms in the cell that was calculated:
P1; a 3.160, b 5.270, c 30.053, α 92.9, β 93.0, γ 90.0
K 0.775 0.343 0.124
K 0.410 0.259 0.393
K 0.724 0.814 0.022
K 0.358 0.722 0.289
Ti 0.676 0.120 0.924
Ti 0.636 0.459 0.836
Ti 0.829 0.191 0.231
Ti 0.172 0.616 0.923
Ti 0.124 0.960 0.836
Ti 0.458 0.667 0.488
Al 0.583 0.077 0.741
Al 0.042 0.217 0.658
Al 0.501 0.030 0.574
Al 0.960 0.162 0.492
Al 0.083 0.576 0.741
Al 0.542 0.718 0.658
Al 0.001 0.527 0.575
Al 0.305 0.878 0.183
S 0.868 0.238 0.309
S 0.268 0.829 0.109
N 0.188 0.964 0.951
N 0.688 0.468 0.951
N 0.615 0.101 0.804
N 0.073 0.233 0.720
N 0.532 0.049 0.637
N 0.991 0.185 0.555
N 0.450 0.002 0.473
N 0.820 0.838 0.214
N 0.655 0.785 0.877
N 0.147 0.284 0.877
N 0.114 0.600 0.803
N 0.573 0.733 0.720
N 0.032 0.550 0.637
N 0.491 0.684 0.554
N 0.948 0.489 0.469
N 0.313 0.260 0.200
K has 5 or 6 S/N at 2.75–3.18 Å; Ti has 4 or 6 S/N at 1.85–2.33 Å; Al has 4 S/N at 1.86–2.21 Å; Ti–Al contacts of 2.67 Å.
Volume 13.87 Å³/atom. Energy +26.3 meV/atom.
By those neighbours, the K polyhedra share corners, edges and faces with one another and form sheets; the Ti polyhedra share corners and edges with one another and form chains and sheets; the Al polyhedra share corners with one another and form chains and sheets. All the bonds between cations and anions together form a three-dimensional network.

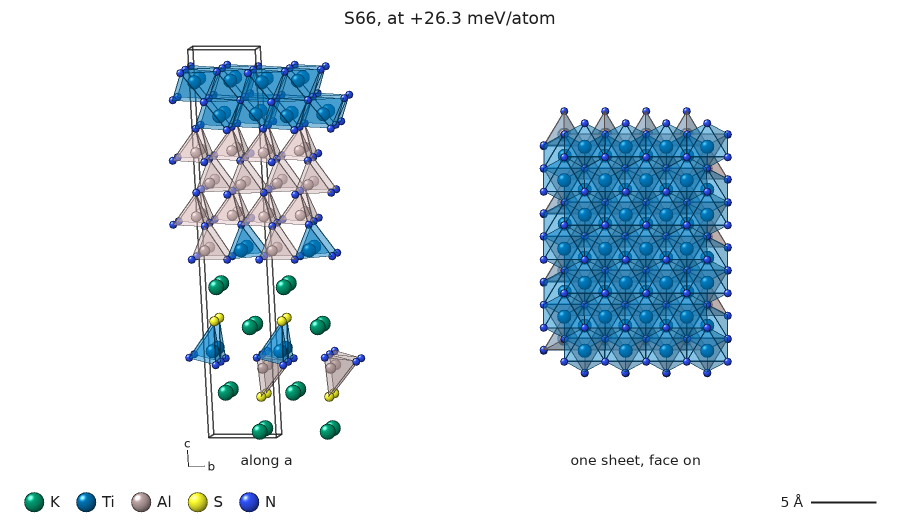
S66, at +26.3 meV/atom, seen along a (left) and as one sheet, face on (right), with its conventional cell outlined. Polyhedra are drawn round Ti and Al, and the bonds of K are left out.

The lowest state's formation energy from the elements is -1.351 eV per atom. It lies at +162.0 meV/atom against the lowest mixture of the competing phases that were tried. At 0 K in this potential, K2Ti3Al4SN8 is unstable against decomposition into AlN, K2S, TiN and N2. In this potential, at 100, 200, 300, 450, 600, 750 and 900 K K2Ti3Al4SN8 is unstable, and would split into AlN, K2S, TiN and N2 gas.
